# Raman spectra of a single crystal: SmMgScInF11, polymorph F1

The nominal charges in SmMgScInF11 are Sm +3, Mg +2, Sc +3, In +3 and F -1.

The state of this polymorph that was run is F1-1.

The modes are from r²SCAN+rVV10, and the response to a field from r²SCAN, in our DFT code. The log of the vibrations tells of the 4f electrons.

A single crystal shows a mode's Raman tensor entry by entry. With the laser polarised along i and the analyser along j, a line's area goes as the square of the entry ij, summed over a degenerate mode's partners, times (ν₀ − ν)⁴ (n + 1)/ν, as in a powder. So turning the crystal sorts the lines by symmetry. The tensors are those calculated for the Raman spectrum, in the Cartesian axes of the relaxed cell, and are printed in its log.

The largest area is that of the mode at 24 cm⁻¹ (Bg) in the geometry yz, where the squared entry is 0.0120 Å⁴/amu. With that as 100, at 532 nm and 300 K, the areas are:

| cm⁻¹ | Symmetry | xx | yy | zz | yz | xz | xy |
| --- | --- | --- | --- | --- | --- | --- | --- |
| 24.3 | Bg | 0.0 | 0.0 | 0.0 | 100.0 | 0.0 | 8.2 |
| 66.6 | Ag | 1.8 | 18.0 | 1.1 | 0.0 | 3.6 | 0.0 |
| 67.7 | Bg | 0.0 | 0.0 | 0.0 | 0.2 | 0.0 | 0.4 |
| 75.0 | Bg | 0.0 | 0.0 | 0.0 | 0.1 | 0.0 | 1.7 |
| 76.4 | Ag | 1.3 | 0.0 | 0.0 | 0.0 | 6.9 | 0.0 |
| 85.0 | Bg | 0.0 | 0.0 | 0.0 | 1.5 | 0.0 | 0.5 |
| 89.5 | Ag | 0.4 | 0.2 | 3.4 | 0.0 | 2.1 | 0.0 |
| 99.9 | Bg | 0.0 | 0.0 | 0.0 | 0.2 | 0.0 | 3.2 |
| 110.6 | Ag | 4.7 | 2.3 | 0.6 | 0.0 | 1.9 | 0.0 |
| 111.2 | Bg | 0.0 | 0.0 | 0.0 | 0.1 | 0.0 | 0.1 |
| 113.6 | Ag | 18.2 | 5.2 | 3.5 | 0.0 | 0.5 | 0.0 |
| 124.5 | Bg | 0.0 | 0.0 | 0.0 | 0.1 | 0.0 | 0.2 |
| 125.9 | Ag | 0.0 | 0.3 | 0.6 | 0.0 | 2.8 | 0.0 |
| 127.8 | Ag | 3.3 | 4.4 | 10.0 | 0.0 | 0.6 | 0.0 |
| 127.9 | Bg | 0.0 | 0.0 | 0.0 | 0.0 | 0.0 | 0.0 |
| 129.9 | Bg | 0.0 | 0.0 | 0.0 | 0.4 | 0.0 | 0.0 |
| 139.8 | Ag | 0.3 | 2.4 | 4.5 | 0.0 | 1.2 | 0.0 |
| 141.5 | Ag | 2.5 | 0.0 | 11.2 | 0.0 | 3.4 | 0.0 |
| 145.8 | Bg | 0.0 | 0.0 | 0.0 | 0.1 | 0.0 | 0.4 |
| 149.7 | Bg | 0.0 | 0.0 | 0.0 | 0.5 | 0.0 | 1.9 |
| 150.5 | Ag | 3.7 | 1.4 | 1.5 | 0.0 | 0.3 | 0.0 |
| 152.6 | Ag | 0.9 | 0.1 | 1.7 | 0.0 | 0.9 | 0.0 |
| 153.7 | Bg | 0.0 | 0.0 | 0.0 | 0.1 | 0.0 | 0.3 |
| 160.7 | Bg | 0.0 | 0.0 | 0.0 | 1.0 | 0.0 | 5.4 |
| 167.7 | Ag | 0.0 | 2.7 | 0.3 | 0.0 | 2.5 | 0.0 |
| 178.4 | Bg | 0.0 | 0.0 | 0.0 | 1.0 | 0.0 | 2.0 |
| 180.4 | Ag | 0.1 | 0.8 | 2.7 | 0.0 | 2.7 | 0.0 |
| 182.9 | Ag | 3.1 | 0.4 | 0.0 | 0.0 | 0.9 | 0.0 |
| 186.8 | Bg | 0.0 | 0.0 | 0.0 | 1.4 | 0.0 | 0.0 |
| 188.1 | Bg | 0.0 | 0.0 | 0.0 | 1.5 | 0.0 | 5.2 |
| 188.9 | Ag | 2.0 | 5.2 | 4.2 | 0.0 | 0.0 | 0.0 |
| 192.1 | Ag | 0.0 | 0.0 | 2.6 | 0.0 | 4.1 | 0.0 |
| 195.0 | Bg | 0.0 | 0.0 | 0.0 | 1.5 | 0.0 | 0.1 |
| 199.4 | Ag | 0.7 | 0.3 | 0.4 | 0.0 | 0.0 | 0.0 |
| 199.8 | Bg | 0.0 | 0.0 | 0.0 | 1.9 | 0.0 | 0.1 |
| 206.4 | Ag | 1.1 | 8.7 | 0.2 | 0.0 | 0.5 | 0.0 |
| 213.7 | Ag | 0.2 | 0.3 | 0.0 | 0.0 | 1.1 | 0.0 |
| 221.0 | Bg | 0.0 | 0.0 | 0.0 | 0.0 | 0.0 | 0.8 |
| 227.4 | Bg | 0.0 | 0.0 | 0.0 | 0.1 | 0.0 | 0.0 |
| 230.0 | Ag | 2.6 | 2.3 | 0.0 | 0.0 | 0.5 | 0.0 |
| 230.3 | Bg | 0.0 | 0.0 | 0.0 | 3.0 | 0.0 | 0.0 |
| 239.9 | Ag | 10.1 | 3.2 | 5.4 | 0.0 | 0.3 | 0.0 |
| 251.6 | Ag | 1.9 | 0.0 | 0.8 | 0.0 | 0.4 | 0.0 |
| 255.0 | Bg | 0.0 | 0.0 | 0.0 | 0.4 | 0.0 | 4.5 |
| 264.6 | Bg | 0.0 | 0.0 | 0.0 | 1.6 | 0.0 | 1.2 |
| 264.9 | Ag | 18.0 | 9.6 | 0.7 | 0.0 | 0.8 | 0.0 |
| 274.8 | Bg | 0.0 | 0.0 | 0.0 | 1.4 | 0.0 | 2.1 |
| 282.1 | Ag | 0.6 | 0.2 | 0.3 | 0.0 | 0.6 | 0.0 |
| 283.1 | Bg | 0.0 | 0.0 | 0.0 | 4.6 | 0.0 | 3.7 |
| 288.8 | Ag | 4.9 | 14.4 | 4.7 | 0.0 | 4.1 | 0.0 |
| 292.3 | Bg | 0.0 | 0.0 | 0.0 | 3.3 | 0.0 | 2.2 |
| 304.9 | Bg | 0.0 | 0.0 | 0.0 | 0.5 | 0.0 | 2.1 |
| 307.7 | Bg | 0.0 | 0.0 | 0.0 | 0.2 | 0.0 | 2.1 |
| 317.5 | Ag | 0.4 | 0.3 | 0.1 | 0.0 | 0.1 | 0.0 |
| 331.9 | Ag | 0.1 | 3.4 | 1.6 | 0.0 | 8.7 | 0.0 |
| 335.8 | Bg | 0.0 | 0.0 | 0.0 | 6.5 | 0.0 | 13.9 |
| 335.9 | Ag | 0.0 | 0.0 | 0.1 | 0.0 | 3.6 | 0.0 |
| 350.9 | Ag | 0.4 | 1.1 | 0.2 | 0.0 | 8.3 | 0.0 |
| 362.0 | Bg | 0.0 | 0.0 | 0.0 | 0.6 | 0.0 | 1.5 |
| 367.3 | Ag | 15.5 | 10.8 | 0.7 | 0.0 | 0.0 | 0.0 |
| 376.2 | Bg | 0.0 | 0.0 | 0.0 | 0.2 | 0.0 | 0.2 |
| 380.0 | Ag | 1.4 | 4.5 | 3.4 | 0.0 | 5.1 | 0.0 |
| 385.4 | Bg | 0.0 | 0.0 | 0.0 | 0.2 | 0.0 | 0.1 |
| 386.8 | Ag | 9.4 | 0.1 | 2.1 | 0.0 | 8.2 | 0.0 |
| 396.5 | Bg | 0.0 | 0.0 | 0.0 | 1.4 | 0.0 | 2.2 |
| 399.5 | Ag | 0.0 | 2.8 | 1.8 | 0.0 | 0.2 | 0.0 |
| 404.1 | Bg | 0.0 | 0.0 | 0.0 | 0.0 | 0.0 | 3.3 |
| 414.9 | Bg | 0.0 | 0.0 | 0.0 | 0.0 | 0.0 | 0.8 |
| 416.8 | Ag | 1.5 | 0.9 | 4.4 | 0.0 | 0.7 | 0.0 |
| 434.3 | Bg | 0.0 | 0.0 | 0.0 | 0.8 | 0.0 | 1.8 |
| 437.3 | Ag | 15.4 | 7.8 | 4.8 | 0.0 | 0.3 | 0.0 |
| 440.3 | Ag | 20.2 | 7.5 | 2.9 | 0.0 | 7.1 | 0.0 |
| 454.2 | Ag | 2.3 | 1.2 | 0.6 | 0.0 | 0.0 | 0.0 |
| 458.4 | Bg | 0.0 | 0.0 | 0.0 | 0.4 | 0.0 | 1.7 |
| 459.4 | Bg | 0.0 | 0.0 | 0.0 | 3.1 | 0.0 | 9.7 |
| 472.4 | Ag | 11.3 | 0.6 | 46.1 | 0.0 | 0.2 | 0.0 |
| 484.0 | Ag | 0.1 | 16.4 | 8.4 | 0.0 | 0.5 | 0.0 |
| 492.5 | Bg | 0.0 | 0.0 | 0.0 | 0.0 | 0.0 | 0.1 |
| 508.2 | Bg | 0.0 | 0.0 | 0.0 | 1.2 | 0.0 | 1.0 |
| 531.6 | Bg | 0.0 | 0.0 | 0.0 | 0.1 | 0.0 | 2.3 |
| 547.6 | Ag | 6.9 | 4.1 | 26.7 | 0.0 | 1.4 | 0.0 |
| 563.9 | Ag | 20.9 | 20.3 | 12.4 | 0.0 | 0.2 | 0.0 |
| 572.9 | Ag | 0.3 | 7.9 | 7.1 | 0.0 | 1.7 | 0.0 |
| 575.1 | Bg | 0.0 | 0.0 | 0.0 | 1.5 | 0.0 | 0.0 |
| 584.5 | Bg | 0.0 | 0.0 | 0.0 | 0.1 | 0.0 | 0.4 |
| 590.8 | Ag | 8.7 | 9.4 | 2.4 | 0.0 | 0.1 | 0.0 |
| 609.3 | Bg | 0.0 | 0.0 | 0.0 | 1.0 | 0.0 | 0.0 |

The Raman tensors are static ones, which hold for a laser well below the crystal's electronic transitions. The laser's 2.33 eV is 4.04 eV below the smallest calculated gap. The 4f levels of Sm are in the core, so the gaps and the tensors leave out their transitions. Any that lie near or below the laser's energy could add resonance, luminescence or electronic Raman lines to a measured spectrum.

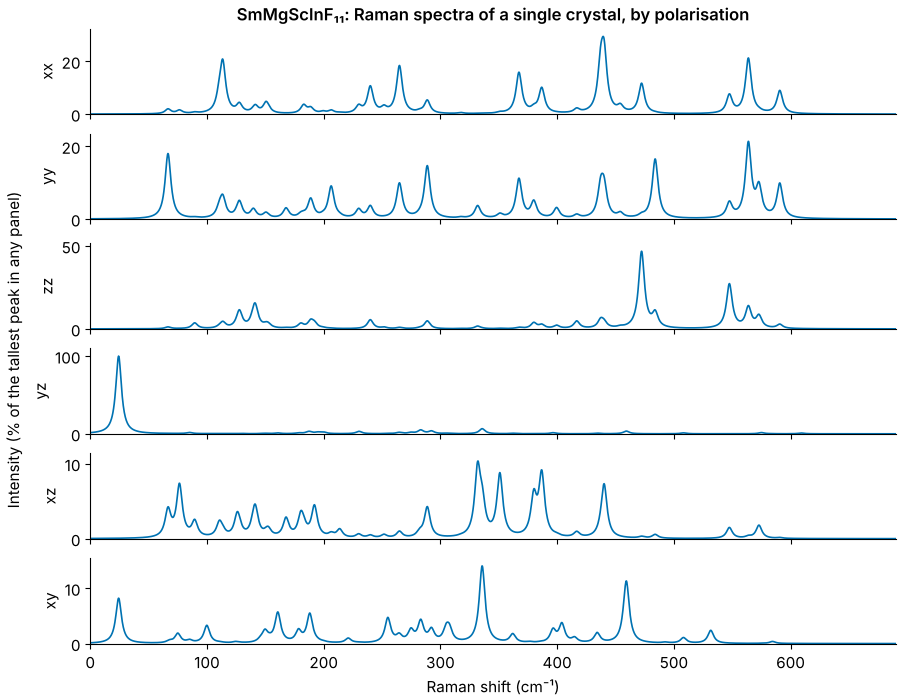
The Raman spectra of a single crystal of polymorph F1 of SmMgScInF11 at 532 nm and 300 K, with resonance left out. Each panel's two letters are the Cartesian axes along which the incoming and the scattered light are polarised, and each has its own scale. Lines are drawn 6 cm⁻¹ wide.
